# Photoelasticity: BeXe5Cl12, polymorph S42

The nominal charges in BeXe5Cl12 are Be +2, Xe +2 and Cl -1.

The modes are from r²SCAN+rVV10, and the response to a field from r²SCAN, in our DFT code.

A strain changes the refractive indices. The photoelastic tensor p is the slope of the inverse of ε∞ against the strain.

The relaxed cell was strained in each of the six ways, in both senses, with the atoms held at their fractional places. The stress in GPa, positive in tension, and the forces in eV/Å are from r²SCAN+rVV10 on a mesh of 5×2×2 k-points. ε∞ is from r²SCAN on a mesh of 4×2×1. Shears are engineering strains, and tensors are listed as xx, yy, zz, yz, xz and xy. Our DFT code returned:

```
strain xx +1%
stress 0.4205 0.1991 0.1619 -0.0511 -0.0394 0.0146
ε∞ 2.684998 2.566606 2.455914 -0.144395 -0.145296 0.054510
Be1 -0.00012 -0.00084 0.00074
Be2 -0.00206 -0.00053 -0.00115
Cl1 0.00004 0.08918 0.01399
Cl2 0.00339 0.01334 -0.08376
Cl3 0.00218 -0.01462 0.08539
Cl4 0.00253 -0.08643 -0.01489
Cl5 -0.11525 0.09906 0.06495
Cl6 0.11521 -0.08895 -0.06893
Cl7 -0.08149 0.03775 -0.06148
Cl8 0.07468 -0.04458 0.06063
Cl9 0.13235 -0.08549 -0.09061
Cl10 -0.16540 -0.10856 0.05369
Cl11 0.14706 0.09114 -0.08692
Cl12 -0.05059 -0.06057 0.04180
Cl13 0.04419 0.06699 -0.04118
Cl14 -0.15492 -0.09178 0.09057
Cl15 0.17724 0.11822 -0.05844
Cl16 -0.13471 0.08338 0.09115
Cl17 -0.17588 0.10712 -0.04856
Cl18 0.18891 -0.11948 0.05565
Cl19 0.12462 0.08356 -0.07203
Cl20 -0.12517 -0.09410 0.08046
Cl21 0.06034 0.06720 -0.04063
Cl22 -0.08159 -0.05653 0.03206
Cl23 -0.18717 0.00382 -0.13217
Cl24 0.18779 -0.00471 0.13242
Xe1 -0.00204 -0.00433 -0.00598
Xe2 -0.00003 0.00150 -0.00045
Xe3 0.00130 0.00198 -0.00047
Xe4 0.00783 -0.00696 -0.00204
Xe5 0.00333 -0.00251 -0.00345
Xe6 -0.00001 0.00069 -0.00362
Xe7 0.00651 0.01115 -0.00724
Xe8 0.00431 -0.00226 0.00523
Xe9 0.00068 -0.00130 0.00552
Xe10 -0.00805 -0.00156 0.00972

strain xx -1%
stress -0.4397 -0.2142 -0.1744 0.0545 0.0409 -0.0140
ε∞ 2.694666 2.593551 2.481613 -0.146081 -0.144769 0.055062
Be1 0.00040 0.00032 -0.00058
Be2 0.00190 0.00027 0.00136
Cl1 -0.00017 -0.09319 -0.01424
Cl2 -0.00320 -0.01374 0.08790
Cl3 -0.00211 0.01503 -0.08961
Cl4 -0.00250 0.09143 0.01537
Cl5 0.11883 -0.10412 -0.06865
Cl6 -0.11780 0.09397 0.07276
Cl7 0.08344 -0.03824 0.06308
Cl8 -0.07653 0.04527 -0.06092
Cl9 -0.13633 0.09028 0.09586
Cl10 0.17224 0.11579 -0.05792
Cl11 -0.15076 -0.09596 0.09187
Cl12 0.04994 0.06024 -0.04199
Cl13 -0.04365 -0.06669 0.04115
Cl14 0.16011 0.09682 -0.09675
Cl15 -0.18540 -0.12583 0.06315
Cl16 0.13830 -0.08738 -0.09594
Cl17 0.18336 -0.11466 0.04960
Cl18 -0.19774 0.12857 -0.05875
Cl19 -0.12763 -0.08726 0.07596
Cl20 0.12824 0.09821 -0.08460
Cl21 -0.06165 -0.06803 0.04173
Cl22 0.08328 0.05609 -0.03198
Cl23 0.19634 -0.00457 0.14104
Cl24 -0.19693 0.00493 -0.14143
Xe1 0.00239 0.00481 0.00695
Xe2 0.00006 -0.00177 0.00011
Xe3 -0.00120 -0.00233 0.00067
Xe4 -0.00839 0.00704 0.00185
Xe5 -0.00295 0.00252 0.00344
Xe6 0.00020 -0.00049 0.00368
Xe7 -0.00650 -0.01162 0.00776
Xe8 -0.00460 0.00176 -0.00562
Xe9 -0.00074 0.00100 -0.00596
Xe10 0.00776 0.00155 -0.01036

strain yy +1%
stress 0.2009 0.2748 0.0946 -0.0375 -0.0562 0.0320
ε∞ 2.671006 2.568256 2.453883 -0.145284 -0.143925 0.055445
Be1 0.05996 -0.00481 0.00163
Be2 -0.06044 -0.00084 0.00131
Cl1 -0.00034 0.20546 0.02799
Cl2 -0.00131 -0.00158 -0.00819
Cl3 0.00023 -0.00298 0.00746
Cl4 0.00173 -0.19122 -0.02936
Cl5 -0.07705 0.07767 0.03935
Cl6 0.08328 -0.07768 -0.04472
Cl7 -0.05166 0.05490 -0.06257
Cl8 0.05210 -0.05606 0.06694
Cl9 0.05839 -0.04034 -0.04254
Cl10 -0.07760 -0.05285 0.02356
Cl11 0.05958 0.03825 -0.03321
Cl12 -0.10254 -0.15341 0.08582
Cl13 0.09893 0.15960 -0.08804
Cl14 -0.05548 -0.04435 0.03226
Cl15 0.07966 0.05958 -0.02583
Cl16 -0.05816 0.04367 0.04027
Cl17 -0.07258 0.04285 -0.01969
Cl18 0.07309 -0.04967 0.02177
Cl19 0.06924 0.06289 -0.04129
Cl20 -0.07277 -0.05861 0.04738
Cl21 0.09422 0.13086 -0.07677
Cl22 -0.10205 -0.13493 0.07515
Cl23 0.00085 0.00551 -0.00227
Cl24 -0.00026 -0.00191 0.00127
Xe1 -0.00035 -0.00336 0.00184
Xe2 0.00005 -0.00088 0.00092
Xe3 -0.00255 0.00139 0.00034
Xe4 0.00410 -0.00118 0.00171
Xe5 0.00218 -0.00082 -0.00105
Xe6 -0.00280 -0.00265 -0.00260
Xe7 0.00317 -0.00067 -0.00017
Xe8 -0.00126 -0.00469 0.00142
Xe9 0.00086 0.00231 0.00009
Xe10 -0.00240 0.00055 -0.00019

strain yy -1%
stress -0.2124 -0.2913 -0.1005 0.0381 0.0601 -0.0330
ε∞ 2.708538 2.591965 2.483593 -0.145138 -0.146186 0.054118
Be1 -0.06584 0.00464 -0.00161
Be2 0.06651 0.00038 -0.00122
Cl1 0.00040 -0.21553 -0.02974
Cl2 0.00155 0.00310 0.00746
Cl3 0.00005 0.00193 -0.00675
Cl4 -0.00202 0.20127 0.03131
Cl5 0.07943 -0.07876 -0.04049
Cl6 -0.08502 0.08015 0.04615
Cl7 0.05240 -0.05598 0.06402
Cl8 -0.05350 0.05640 -0.06775
Cl9 -0.05885 0.04004 0.04352
Cl10 0.07833 0.05290 -0.02459
Cl11 -0.05856 -0.03739 0.03344
Cl12 0.10810 0.15887 -0.09048
Cl13 -0.10445 -0.16462 0.09269
Cl14 0.05483 0.04438 -0.03306
Cl15 -0.08086 -0.05933 0.02700
Cl16 0.05789 -0.04351 -0.04035
Cl17 0.07213 -0.04229 0.01778
Cl18 -0.07275 0.04963 -0.02142
Cl19 -0.06970 -0.06354 0.04237
Cl20 0.07355 0.05774 -0.04794
Cl21 -0.10001 -0.13421 0.08086
Cl22 0.10706 0.13894 -0.07896
Cl23 -0.00114 -0.00690 0.00145
Cl24 0.00066 0.00182 -0.00067
Xe1 0.00066 0.00373 -0.00164
Xe2 -0.00002 0.00107 -0.00139
Xe3 0.00295 -0.00178 -0.00017
Xe4 -0.00478 0.00024 -0.00231
Xe5 -0.00176 0.00107 0.00071
Xe6 0.00332 0.00328 0.00259
Xe7 -0.00283 0.00213 -0.00022
Xe8 0.00148 0.00417 -0.00140
Xe9 -0.00103 -0.00327 0.00004
Xe10 0.00184 -0.00078 0.00076

strain zz +1%
stress 0.1639 0.0953 0.2218 -0.0344 -0.0033 0.0020
ε∞ 2.670717 2.562351 2.454465 -0.144663 -0.144255 0.053786
Be1 -0.06193 0.00254 0.00037
Be2 0.06153 0.00296 -0.00208
Cl1 0.00098 0.00863 0.00719
Cl2 -0.00050 0.02458 -0.19668
Cl3 0.00197 -0.02810 0.20541
Cl4 0.00065 -0.01011 -0.01131
Cl5 -0.03937 0.03654 0.02169
Cl6 0.03910 -0.03215 -0.02656
Cl7 -0.08265 0.07898 -0.10371
Cl8 0.08398 -0.08187 0.10190
Cl9 0.06609 -0.04150 -0.04777
Cl10 -0.02444 -0.01287 0.00710
Cl11 0.05813 0.03252 -0.02925
Cl12 -0.03257 -0.04990 0.03429
Cl13 0.03229 0.04954 -0.02587
Cl14 -0.05381 -0.03075 0.03094
Cl15 0.01908 0.01538 -0.00411
Cl16 -0.06638 0.04163 0.05106
Cl17 -0.01784 0.01196 -0.00549
Cl18 0.01521 -0.01387 0.00474
Cl19 0.04957 0.03862 -0.04310
Cl20 -0.05393 -0.03973 0.03464
Cl21 0.03459 0.04601 -0.01602
Cl22 -0.03364 -0.04477 0.01733
Cl23 -0.09843 -0.00296 -0.08026
Cl24 0.09861 0.00120 0.07952
Xe1 -0.00044 0.00245 0.00041
Xe2 0.00001 -0.00029 -0.00043
Xe3 -0.00017 -0.00129 0.00265
Xe4 0.00117 -0.00413 -0.00156
Xe5 0.00239 -0.00032 -0.00480
Xe6 0.00232 0.00020 0.00730
Xe7 0.00452 0.00198 -0.00265
Xe8 0.00147 -0.00041 0.00045
Xe9 -0.00139 -0.00133 -0.00588
Xe10 -0.00619 0.00066 0.00056

strain zz -1%
stress -0.1723 -0.0997 -0.2378 0.0348 0.0020 -0.0006
ε∞ 2.708750 2.597721 2.483108 -0.145737 -0.145796 0.055797
Be1 0.06857 -0.00314 -0.00040
Be2 -0.06800 -0.00345 0.00237
Cl1 -0.00116 -0.00724 -0.00660
Cl2 0.00088 -0.02635 0.20676
Cl3 -0.00185 0.03006 -0.21575
Cl4 -0.00075 0.00992 0.01138
Cl5 0.04001 -0.03709 -0.02171
Cl6 -0.03868 0.03301 0.02662
Cl7 0.08610 -0.08293 0.10570
Cl8 -0.08799 0.08558 -0.10294
Cl9 -0.06692 0.04225 0.04817
Cl10 0.02393 0.01231 -0.00784
Cl11 -0.05704 -0.03216 0.02861
Cl12 0.03180 0.04954 -0.03354
Cl13 -0.03224 -0.04833 0.02380
Cl14 0.05321 0.03034 -0.03088
Cl15 -0.01836 -0.01446 0.00417
Cl16 0.06672 -0.04177 -0.05104
Cl17 0.01614 -0.01149 0.00345
Cl18 -0.01337 0.01373 -0.00381
Cl19 -0.04909 -0.03879 0.04430
Cl20 0.05419 0.03901 -0.03439
Cl21 -0.03562 -0.04573 0.01472
Cl22 0.03346 0.04422 -0.01555
Cl23 0.10121 0.00298 0.08035
Cl24 -0.10141 -0.00172 -0.07969
Xe1 0.00052 -0.00255 -0.00059
Xe2 -0.00002 0.00014 -0.00009
Xe3 0.00017 0.00134 -0.00271
Xe4 -0.00148 0.00404 0.00165
Xe5 -0.00215 -0.00009 0.00502
Xe6 -0.00241 0.00016 -0.00854
Xe7 -0.00439 -0.00145 0.00264
Xe8 -0.00165 -0.00009 -0.00024
Xe9 0.00144 0.00106 0.00692
Xe10 0.00625 -0.00088 -0.00033

strain yz +2%
stress -0.1144 -0.0817 -0.0727 0.2234 0.0059 -0.1207
ε∞ 2.689820 2.577139 2.463333 -0.143954 -0.144570 0.052584
Be1 0.04061 0.00144 0.00143
Be2 -0.04084 -0.00033 0.00325
Cl1 -0.00135 0.06016 0.03693
Cl2 -0.00346 -0.03015 0.05296
Cl3 -0.00260 0.03233 -0.05826
Cl4 -0.00432 -0.06154 -0.03393
Cl5 -0.12369 0.08266 0.07971
Cl6 0.11936 -0.09431 -0.07135
Cl7 0.15152 -0.13265 0.16746
Cl8 -0.14944 0.14253 -0.17204
Cl9 0.13022 -0.08647 -0.08421
Cl10 0.08778 0.05006 -0.03000
Cl11 -0.12543 -0.06807 0.06709
Cl12 0.11555 0.18673 -0.09984
Cl13 -0.13222 -0.18981 0.10245
Cl14 0.12569 0.06277 -0.06627
Cl15 -0.08671 -0.05184 0.03600
Cl16 -0.12477 0.07964 0.08565
Cl17 0.07673 -0.03790 0.03259
Cl18 -0.07167 0.04415 -0.03622
Cl19 -0.12673 -0.08770 0.08929
Cl20 0.13345 0.09830 -0.09067
Cl21 -0.11504 -0.15689 0.09291
Cl22 0.12818 0.15249 -0.09721
Cl23 0.00325 -0.01262 -0.00338
Cl24 -0.00413 0.01227 0.00124
Xe1 -0.00673 0.00362 0.00517
Xe2 -0.00315 0.00186 0.00003
Xe3 0.00524 0.00041 -0.00261
Xe4 0.00788 0.00375 -0.00919
Xe5 0.00393 -0.00179 -0.00091
Xe6 0.00489 -0.00492 -0.00016
Xe7 -0.00526 -0.00038 0.00243
Xe8 -0.00256 0.00329 -0.00061
Xe9 -0.00312 0.00044 -0.00143
Xe10 -0.00108 -0.00152 0.00167

strain yz -2%
stress 0.0968 0.0696 0.0656 -0.2226 -0.0033 0.1198
ε∞ 2.690218 2.583267 2.474565 -0.146623 -0.145644 0.057095
Be1 -0.04040 -0.00194 -0.00126
Be2 0.04072 0.00005 -0.00305
Cl1 0.00140 -0.05890 -0.03506
Cl2 0.00420 0.03093 -0.05487
Cl3 0.00260 -0.03335 0.05988
Cl4 0.00432 0.06110 0.03256
Cl5 0.12877 -0.08691 -0.08082
Cl6 -0.12468 0.09868 0.07324
Cl7 -0.14172 0.12597 -0.15655
Cl8 0.13894 -0.13549 0.16250
Cl9 -0.13565 0.08862 0.08700
Cl10 -0.08763 -0.04976 0.03032
Cl11 0.12294 0.06706 -0.06625
Cl12 -0.10827 -0.17810 0.09758
Cl13 0.12452 0.18041 -0.09930
Cl14 -0.12305 -0.06168 0.06427
Cl15 0.08612 0.05084 -0.03656
Cl16 0.12963 -0.08128 -0.08833
Cl17 -0.07806 0.03807 -0.03595
Cl18 0.07305 -0.04265 0.03868
Cl19 0.12097 0.08462 -0.08726
Cl20 -0.12747 -0.09580 0.08852
Cl21 0.10757 0.15012 -0.09118
Cl22 -0.12050 -0.14521 0.09497
Cl23 -0.00558 0.01330 0.00263
Cl24 0.00620 -0.01215 -0.00067
Xe1 0.00746 -0.00376 -0.00436
Xe2 0.00319 -0.00224 -0.00024
Xe3 -0.00425 -0.00072 0.00280
Xe4 -0.00833 -0.00356 0.00798
Xe5 -0.00388 0.00118 0.00064
Xe6 -0.00431 0.00487 -0.00001
Xe7 0.00441 0.00018 -0.00202
Xe8 0.00226 -0.00326 0.00013
Xe9 0.00332 -0.00033 0.00171
Xe10 0.00118 0.00111 -0.00165

strain xz +2%
stress -0.0948 -0.1255 -0.0141 0.0059 0.3663 -0.1087
ε∞ 2.686079 2.579150 2.464752 -0.144759 -0.141703 0.054071
Be1 0.00673 0.03075 -0.09823
Be2 -0.01075 -0.03199 0.09978
Cl1 0.02778 -0.00081 0.00248
Cl2 -0.18036 -0.00419 0.00409
Cl3 0.18870 -0.00213 -0.00637
Cl4 -0.03074 -0.00183 0.00371
Cl5 0.13690 -0.12638 -0.08361
Cl6 -0.14240 0.12111 0.08296
Cl7 -0.12381 0.15290 -0.17303
Cl8 0.12807 -0.15008 0.17805
Cl9 -0.19234 0.13904 0.13934
Cl10 0.10894 0.07938 -0.05067
Cl11 -0.17868 -0.12051 0.11061
Cl12 0.08571 0.11272 -0.06661
Cl13 -0.08151 -0.12852 0.06796
Cl14 0.18242 0.12565 -0.11156
Cl15 -0.11988 -0.08429 0.04552
Cl16 0.19033 -0.13214 -0.13894
Cl17 -0.09386 0.06759 -0.04587
Cl18 0.11173 -0.06732 0.04406
Cl19 -0.15629 -0.12679 0.11329
Cl20 0.17361 0.13521 -0.12226
Cl21 -0.08746 -0.12290 0.07813
Cl22 0.06334 0.13619 -0.07940
Cl23 -0.27135 0.00084 -0.20101
Cl24 0.27035 -0.00506 0.20276
Xe1 -0.01326 -0.00647 0.00224
Xe2 -0.00043 -0.00306 0.00042
Xe3 -0.00261 0.00625 -0.00053
Xe4 -0.00285 0.00719 0.00076
Xe5 -0.00696 0.00371 0.00358
Xe6 -0.00663 0.00499 0.00434
Xe7 -0.01692 -0.00159 0.00877
Xe8 0.01182 -0.00152 0.00141
Xe9 0.01119 -0.00317 -0.00305
Xe10 0.02148 -0.00279 -0.01312

strain xz -2%
stress 0.0658 0.1071 -0.0034 -0.0034 -0.3676 0.1092
ε∞ 2.694369 2.581691 2.473246 -0.145967 -0.148476 0.055582
Be1 0.01069 -0.03157 0.09854
Be2 -0.00655 0.03144 -0.09939
Cl1 -0.02773 -0.00050 -0.00242
Cl2 0.18026 0.00273 0.01463
Cl3 -0.18902 0.00438 -0.01350
Cl4 0.03069 0.00469 -0.00309
Cl5 -0.13059 0.11926 0.08208
Cl6 0.13688 -0.11408 -0.08009
Cl7 0.13197 -0.16359 0.18420
Cl8 -0.13691 0.15980 -0.18749
Cl9 0.18009 -0.12958 -0.13348
Cl10 -0.10555 -0.07730 0.05169
Cl11 0.16934 0.11390 -0.10744
Cl12 -0.08406 -0.11047 0.06569
Cl13 0.08031 0.12550 -0.06762
Cl14 -0.17168 -0.11860 0.10711
Cl15 0.11622 0.08259 -0.04658
Cl16 -0.17816 0.12279 0.13245
Cl17 0.09498 -0.06890 0.04219
Cl18 -0.11285 0.06920 -0.04114
Cl19 0.14733 0.11964 -0.10931
Cl20 -0.16465 -0.12719 0.11934
Cl21 0.08383 0.11971 -0.07790
Cl22 -0.05978 -0.13235 0.07887
Cl23 0.29899 -0.00257 0.21798
Cl24 -0.29776 0.00518 -0.21966
Xe1 0.01385 0.00684 -0.00037
Xe2 0.00049 0.00292 -0.00031
Xe3 0.00291 -0.00649 0.00007
Xe4 0.00172 -0.00791 -0.00231
Xe5 0.00674 -0.00251 -0.00345
Xe6 0.00657 -0.00514 -0.00430
Xe7 0.01609 0.00104 -0.00825
Xe8 -0.01266 0.00085 -0.00226
Xe9 -0.01110 0.00285 0.00220
Xe10 -0.02091 0.00345 0.01331

strain xy +2%
stress 0.0115 0.0527 -0.0069 -0.1179 -0.1044 0.4410
ε∞ 2.693312 2.583052 2.471077 -0.149504 -0.149074 0.060950
Be1 -0.00853 0.09610 0.03156
Be2 0.00467 -0.09699 -0.03451
Cl1 0.19436 -0.00974 -0.00310
Cl2 0.02794 -0.00336 -0.00188
Cl3 -0.03128 -0.00016 -0.00271
Cl4 -0.18530 0.01143 -0.00310
Cl5 0.21653 -0.16918 -0.13211
Cl6 -0.19635 0.18376 0.13020
Cl7 0.09062 -0.12080 0.16037
Cl8 -0.10335 0.12086 -0.15778
Cl9 -0.18220 0.12347 0.13925
Cl10 -0.21203 -0.14465 0.07613
Cl11 0.17744 0.11192 -0.11216
Cl12 -0.12070 -0.20826 0.10482
Cl13 0.13438 0.20182 -0.12461
Cl14 -0.18012 -0.10806 0.12158
Cl15 0.23171 0.15602 -0.08118
Cl16 0.18026 -0.12075 -0.13372
Cl17 0.22279 -0.13504 0.06803
Cl18 -0.25471 0.14714 -0.07094
Cl19 0.16942 0.14290 -0.11883
Cl20 -0.18850 -0.14866 0.12526
Cl21 0.13097 0.18638 -0.10668
Cl22 -0.10912 -0.21325 0.13013
Cl23 0.00714 -0.01146 0.00143
Cl24 -0.00747 0.01251 -0.00232
Xe1 -0.01008 0.00043 -0.00641
Xe2 0.00287 -0.00040 -0.00336
Xe3 0.00769 -0.00925 0.00558
Xe4 -0.01485 0.00937 0.00812
Xe5 -0.00597 0.00295 0.00340
Xe6 0.00153 -0.00750 0.00430
Xe7 0.02249 0.00546 -0.00425
Xe8 -0.00574 -0.00472 -0.00241
Xe9 -0.00176 0.00218 -0.00411
Xe10 -0.00476 -0.00245 -0.00402

strain xy -2%
stress -0.0456 -0.0773 -0.0121 0.1227 0.1136 -0.4423
ε∞ 2.687723 2.578038 2.467487 -0.141727 -0.141378 0.048782
Be1 -0.00805 -0.09605 -0.03163
Be2 0.01230 0.09698 0.03464
Cl1 -0.19445 -0.01011 0.00088
Cl2 -0.02778 0.00209 0.00331
Cl3 0.03122 0.00095 0.00183
Cl4 0.18464 0.00786 0.00594
Cl5 -0.20058 0.15750 0.12103
Cl6 0.18173 -0.17307 -0.11926
Cl7 -0.08455 0.11768 -0.15341
Cl8 0.09828 -0.11645 0.15073
Cl9 0.17193 -0.11822 -0.12948
Cl10 0.23046 0.15367 -0.08352
Cl11 -0.18826 -0.11648 0.12046
Cl12 0.12737 0.22054 -0.11391
Cl13 -0.14073 -0.21462 0.13342
Cl14 0.19181 0.11242 -0.13049
Cl15 -0.25184 -0.16620 0.08966
Cl16 -0.17059 0.11717 0.12547
Cl17 -0.20481 0.12717 -0.06495
Cl18 0.23576 -0.13697 0.06524
Cl19 -0.18179 -0.15016 0.12836
Cl20 0.20128 0.15573 -0.13632
Cl21 -0.14126 -0.20074 0.11816
Cl22 0.12051 0.22637 -0.13909
Cl23 -0.00902 0.01215 -0.00427
Cl24 0.00912 -0.01223 0.00493
Xe1 0.01040 0.00062 0.00717
Xe2 -0.00283 -0.00034 0.00271
Xe3 -0.00743 0.00863 -0.00509
Xe4 0.01279 -0.00796 -0.00751
Xe5 0.00599 -0.00416 -0.00339
Xe6 -0.00084 0.00755 -0.00374
Xe7 -0.02320 -0.00673 0.00536
Xe8 0.00532 0.00518 0.00157
Xe9 0.00132 -0.00203 0.00331
Xe10 0.00577 0.00227 0.00185
```

For the strain xx, ε∞ xx has the slope (2.684998 − 2.694666)/0.02 = -0.4834. The slope of the inverse is −ε∞⁻¹ (slope) ε∞⁻¹. Here and for the indices, ε∞ is the unstrained one of the permittivity's run, from a mesh of 4×2×1, whose xx, yy, zz, yz, xz and xy are 2.6927, 2.5807, 2.4730, -0.1445, -0.1437, 0.0549. With the light's pairs xx, yy, zz, yz, xz and xy as rows and the strains as columns, and averaged over the symmetry, p with the atoms held is:

```
 0.068   0.260   0.263   0.001   0.026  -0.015
 0.203   0.181   0.267   0.022   0.009  -0.014
 0.213   0.246   0.237   0.045   0.032  -0.008
 0.010   0.024   0.021  -0.006  -0.002   0.026
 0.019   0.010   0.016  -0.001  -0.022   0.024
-0.001  -0.018   0.005   0.015   0.003  -0.040
```

The strain's forces shift the atoms by the inverse of the force constants times those forces, and the Raman tensors turn the shifts into a further change of ε∞, 4π/V times their product. That adds:

```
 0.117   0.141   0.096  -0.045   0.003   0.063
 0.112   0.192   0.075  -0.034  -0.055   0.038
 0.137   0.114   0.071  -0.021  -0.053   0.001
 0.009  -0.069   0.013   0.100  -0.019  -0.059
-0.021  -0.073   0.009   0.028   0.063  -0.030
-0.022   0.012   0.047  -0.034  -0.011   0.123
```

So the whole tensor is:

```
 0.185   0.401   0.359  -0.045   0.029   0.049
 0.314   0.373   0.341  -0.012  -0.046   0.024
 0.350   0.360   0.307   0.024  -0.021  -0.008
 0.020  -0.044   0.034   0.094  -0.020  -0.033
-0.002  -0.063   0.026   0.027   0.041  -0.005
-0.023  -0.005   0.052  -0.018  -0.007   0.083
```

The strain zz was repeated from a mesh of 5×2×2, which returned these values of ε∞ for its two senses:

```
2.673497 2.563038 2.458574 -0.144039 -0.143050 0.053752
2.711695 2.598483 2.487860 -0.145008 -0.144500 0.055763
```

Its largest entry is p₁₂ = 0.401. The tests of the frequencies move the ions' part by up to 0.0000, and the Raman tensors' error by up to 0.0072. That repeat moves its column by up to 0.0055. In quadrature, and rounded up, that is ±0.010. The cutoff and the size of the strains weren't tested.

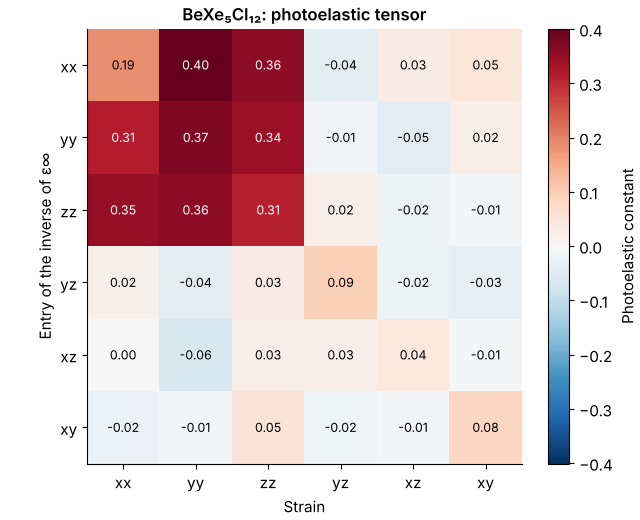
The photoelastic constants of polymorph S42 of BeXe5Cl12, with the atoms free: the change of each entry of the inverse of ε∞ for each strain.

The same stresses and forces give the elastic constants in GPa, with the atoms free:

```
11.2   6.0   5.0  -0.7   0.8   0.8
 6.0   8.4   4.7  -0.3  -0.8   0.6
 5.0   4.7   8.4   0.1  -0.3  -0.1
-0.7  -0.3   0.1   3.3   0.5  -1.6
 0.8  -0.8  -0.3   0.5   3.0  -0.9
 0.8   0.6  -0.1  -1.6  -0.9   3.6
```

Their inverse gives the strains for a pressure of 1 GPa as -2.2410, -6.7426, -6.8239, 0.1249, -1.5560, 1.2544%. Through p, ε∞ then changes by 0.40600, 0.36475 and 0.32698 along x, y and z, and over 2n that is 0.12371, 0.11353 and 0.10396 in the index for each GPa.

Sound bends light in proportion to n⁶p²/ρv³. The density ρ is 2834 kg/m³, and the speed v of a compression along each axis, taken as √(C/ρ) with that axis's own constant, is 1991, 1720 and 1723 m/s. With the light's polarisation as rows and the sound's direction as columns, the figures in 10⁻¹⁵ s³/kg are:

```
 29.92  217.42  173.20
 75.94  165.71  138.07
 82.85  135.85   98.50
```

That leaves out the coupling to shear waves along an axis of low symmetry.

The error bars are numerical, and rounded up. They leave out the functional's own error, which is usually the larger, and all effects of temperature.

These are this log's own runs. The modes and the unstrained crystal's tensors are from those of the earlier logs, whose wall times name their builds.

```
Our DFT code, r²SCAN+rVV10, the stress and forces of a strained cell: 36 atoms (P1 at rest), 5×2×2 k-points, 500 eV, 19 s (median of 12 runs) on one NVIDIA H100 GPU
Our DFT code, r²SCAN, ε∞ of a strained cell: 36 atoms (P1 at rest), 4×2×1 k-points, 500 eV, 51 s (median of 12 runs) on one NVIDIA H100 GPU; the unmoved cell's ε∞ took 5 s, but in a newer build
Our DFT code, r²SCAN, ε∞ of a strained cell, from a finer mesh: 36 atoms (P1 at rest), 5×2×2 k-points, 500 eV, 99 s (median of 2 runs) on one NVIDIA H100 GPU
```
